# Valence photoemission: SrNb5Pt3, polymorph F1 (part 2 of 2)

Calculated with VASP (r²SCAN).

SrNb5Pt3 is treated as an alloy, with no charges.

## Nb3Pt, a competing phase

The filled states of r²SCAN, per eV and atom, summed from VASP's projections with a Gaussian of standard deviation 0.15 eV, and the two spectra in barns per eV and atom, are below. Rows with next to no filled states are left out.

| Binding energy (eV) | Nb s | Nb p | Nb d | Nb f | Pt s | Pt p | Pt d | At 1.5 keV | At 6 keV |
| --- | --- | --- | --- | --- | --- | --- | --- | --- | --- |
| -0.4 | 0.000 | 0.000 | 0.007 | 0.000 | 0.000 | 0.000 | 0.002 | 60.4 | 1.31 |
| -0.2 | 0.001 | 0.005 | 0.082 | 0.002 | 0.000 | 0.001 | 0.018 | 180 | 3.92 |
| 0.0 | 0.004 | 0.016 | 0.261 | 0.006 | 0.001 | 0.004 | 0.057 | 344 | 7.56 |
| 0.2 | 0.008 | 0.026 | 0.360 | 0.008 | 0.001 | 0.007 | 0.079 | 454 | 10.2 |
| 0.4 | 0.008 | 0.027 | 0.283 | 0.006 | 0.001 | 0.010 | 0.066 | 478 | 11.2 |
| 0.6 | 0.007 | 0.035 | 0.256 | 0.005 | 0.002 | 0.018 | 0.060 | 499 | 12.3 |
| 0.8 | 0.013 | 0.048 | 0.311 | 0.006 | 0.002 | 0.023 | 0.072 | 586 | 14.7 |
| 1.0 | 0.021 | 0.070 | 0.458 | 0.009 | 0.002 | 0.034 | 0.086 | 708 | 17.5 |
| 1.2 | 0.022 | 0.085 | 0.546 | 0.010 | 0.003 | 0.043 | 0.075 | 800 | 19.4 |
| 1.4 | 0.021 | 0.071 | 0.520 | 0.009 | 0.003 | 0.039 | 0.075 | 884 | 21.2 |
| 1.6 | 0.028 | 0.075 | 0.679 | 0.012 | 0.005 | 0.043 | 0.130 | 993 | 23.8 |
| 1.8 | 0.029 | 0.077 | 0.691 | 0.013 | 0.008 | 0.043 | 0.129 | 1070 | 25.3 |
| 2.0 | 0.030 | 0.069 | 0.741 | 0.011 | 0.005 | 0.048 | 0.108 | 1090 | 25.1 |
| 2.2 | 0.031 | 0.059 | 0.891 | 0.012 | 0.003 | 0.058 | 0.109 | 1040 | 23.3 |
| 2.4 | 0.024 | 0.038 | 0.677 | 0.009 | 0.003 | 0.043 | 0.086 | 835 | 18.7 |
| 2.6 | 0.017 | 0.016 | 0.291 | 0.004 | 0.002 | 0.020 | 0.046 | 588 | 14.1 |
| 2.8 | 0.029 | 0.016 | 0.210 | 0.004 | 0.002 | 0.018 | 0.060 | 484 | 13.2 |
| 3.0 | 0.046 | 0.022 | 0.230 | 0.004 | 0.004 | 0.023 | 0.093 | 518 | 15.6 |
| 3.2 | 0.052 | 0.023 | 0.232 | 0.004 | 0.006 | 0.025 | 0.122 | 558 | 17.5 |
| 3.4 | 0.047 | 0.019 | 0.202 | 0.003 | 0.007 | 0.021 | 0.122 | 525 | 16.9 |
| 3.6 | 0.034 | 0.012 | 0.111 | 0.002 | 0.005 | 0.013 | 0.081 | 483 | 16.1 |
| 3.8 | 0.019 | 0.007 | 0.046 | 0.002 | 0.002 | 0.006 | 0.125 | 641 | 22.1 |
| 4.0 | 0.010 | 0.010 | 0.042 | 0.005 | 0.001 | 0.003 | 0.342 | 1200 | 41.7 |
| 4.2 | 0.010 | 0.023 | 0.101 | 0.007 | 0.002 | 0.003 | 0.708 | 2180 | 75.4 |
| 4.4 | 0.015 | 0.052 | 0.233 | 0.012 | 0.004 | 0.004 | 1.391 | 3160 | 109 |
| 4.6 | 0.024 | 0.059 | 0.277 | 0.012 | 0.007 | 0.004 | 1.442 | 3420 | 117 |
| 4.8 | 0.039 | 0.040 | 0.232 | 0.008 | 0.009 | 0.005 | 0.943 | 3000 | 103 |
| 5.0 | 0.071 | 0.033 | 0.261 | 0.006 | 0.013 | 0.007 | 0.818 | 2530 | 87 |
| 5.2 | 0.086 | 0.026 | 0.292 | 0.006 | 0.022 | 0.005 | 0.764 | 2180 | 75 |
| 5.4 | 0.082 | 0.023 | 0.259 | 0.005 | 0.041 | 0.003 | 0.586 | 1670 | 58.4 |
| 5.6 | 0.046 | 0.027 | 0.151 | 0.002 | 0.092 | 0.002 | 0.211 | 1030 | 37.8 |
| 5.8 | 0.035 | 0.032 | 0.113 | 0.002 | 0.133 | 0.001 | 0.040 | 540 | 21.8 |
| 6.0 | 0.033 | 0.023 | 0.060 | 0.001 | 0.092 | 0.001 | 0.011 | 281 | 12.9 |
| 6.2 | 0.031 | 0.014 | 0.024 | 0.000 | 0.055 | 0.001 | 0.004 | 159 | 8.14 |
| 6.4 | 0.025 | 0.009 | 0.010 | 0.000 | 0.035 | 0.001 | 0.002 | 101 | 5.65 |
| 6.6 | 0.027 | 0.007 | 0.006 | 0.000 | 0.031 | 0.001 | 0.001 | 74.6 | 4.4 |
| 6.8 | 0.025 | 0.006 | 0.004 | 0.000 | 0.026 | 0.001 | 0.001 | 58.1 | 3.55 |
| 7.0 | 0.016 | 0.003 | 0.002 | 0.000 | 0.015 | 0.000 | 0.000 | 45.4 | 2.85 |
| 7.2 | 0.021 | 0.003 | 0.001 | 0.000 | 0.018 | 0.000 | 0.000 | 37.8 | 2.44 |
| 7.4 | 0.017 | 0.002 | 0.001 | 0.000 | 0.013 | 0.000 | 0.000 | 30.8 | 2.02 |
| 7.6 | 0.012 | 0.001 | 0.000 | 0.000 | 0.009 | 0.000 | 0.000 | 22.8 | 1.52 |
| 7.8 | 0.010 | 0.000 | 0.000 | 0.000 | 0.007 | 0.000 | 0.000 | 15.7 | 1.06 |
| 8.0 | 0.005 | 0.000 | 0.000 | 0.000 | 0.003 | 0.000 | 0.000 | 9 | 0.613 |
| 30.6 | 0.000 | 0.016 | 0.000 | 0.000 | 0.000 | 0.000 | 0.000 | 283 | 9.71 |
| 30.8 | 0.000 | 0.233 | 0.000 | 0.001 | 0.000 | 0.000 | 0.000 | 816 | 28 |
| 31.0 | 0.000 | 0.740 | 0.001 | 0.001 | 0.000 | 0.000 | 0.000 | 1430 | 49.2 |
| 31.2 | 0.001 | 0.694 | 0.001 | 0.001 | 0.000 | 0.000 | 0.000 | 1850 | 63.3 |
| 31.4 | 0.001 | 0.657 | 0.002 | 0.001 | 0.000 | 0.000 | 0.000 | 2680 | 91.8 |
| 31.6 | 0.001 | 1.245 | 0.002 | 0.000 | 0.000 | 0.000 | 0.000 | 5140 | 176 |
| 31.8 | 0.001 | 4.189 | 0.003 | 0.000 | 0.000 | 0.000 | 0.001 | 8560 | 293 |
| 32.0 | 0.001 | 4.795 | 0.003 | 0.000 | 0.000 | 0.001 | 0.001 | 9950 | 341 |
| 32.2 | 0.001 | 3.225 | 0.002 | 0.000 | 0.001 | 0.001 | 0.001 | 8460 | 290 |
| 32.4 | 0.002 | 2.352 | 0.003 | 0.000 | 0.001 | 0.001 | 0.000 | 5810 | 199 |
| 32.6 | 0.001 | 0.913 | 0.002 | 0.000 | 0.000 | 0.000 | 0.000 | 3470 | 119 |
| 32.8 | 0.001 | 0.658 | 0.002 | 0.001 | 0.000 | 0.000 | 0.000 | 2230 | 76.4 |
| 33.0 | 0.001 | 0.784 | 0.001 | 0.002 | 0.000 | 0.000 | 0.000 | 1850 | 63.5 |
| 33.2 | 0.000 | 0.732 | 0.001 | 0.002 | 0.000 | 0.000 | 0.000 | 1460 | 50.2 |
| 33.4 | 0.000 | 0.211 | 0.000 | 0.001 | 0.000 | 0.000 | 0.000 | 802 | 27.5 |
| 33.6 | 0.000 | 0.013 | 0.000 | 0.000 | 0.000 | 0.000 | 0.000 | 267 | 9.15 |

The peaks at 1.5 keV are below. A peak's place in LAK is the energy that has the same share of the electrons above it.

| Phase | Binding energy (eV) | In LAK (eV) | Height (b/eV per atom) | Made of |
| --- | --- | --- | --- | --- |
| Nb3Pt | 2.0 ± 0.1 | 2.1 | 1090 | Nb d 57%, Pt d 26% |
| Nb3Pt | 4.6 ± 0.1 | 4.7 | 3420 | Pt d 91% |
| Nb3Pt | 32.0 ± 0.4 | 32.4 | 9950 | Nb p 100% |

## NbPt, a competing phase

In r²SCAN, on a 13×13×9 mesh, the Fermi level is at 11.5933 eV. The settings and the last cycles are below, and then, as a sample of VASP's projections, those of the highest filled band at the first k-point. The atoms are 1 Nb, 1 Pt, in that order.

```
ENCUT = 500
ISMEAR = 0
SIGMA = 0.1
METAGGA = R2SCAN
LORBIT = 1
RWIGS = 1.45 1.36

       N       E                     dE             d eps       ncg     rms          rms(c)
DAV:  12    -0.789638238748E+02   -0.26058E-05   -0.82148E-07  4592   0.914E-03    0.398E-02
DAV:  13    -0.789638258072E+02   -0.19324E-05   -0.43425E-07  4200   0.743E-03
   1 F= -.78963826E+02 E0= -.78962000E+02  d E =-.365092E-02

band    15 # energy    9.94878244 # occ.  2.00000000
ion      s     py     pz     px    dxy    dyz    dz2    dxz  x2-y2  fy3x2   fxyz   fyz2    fz3   fxz2   fzx2    fx3    tot
    1  0.000  0.000  0.000  0.000  0.016  0.000  0.000  0.000  0.000  0.000  0.000  0.000  0.000  0.000  0.000  0.000  0.016
    2  0.000  0.000  0.000  0.000  0.927  0.000  0.000  0.000  0.000  0.000  0.000  0.000  0.000  0.000  0.000  0.000  0.927
tot    0.000  0.000  0.000  0.000  0.943  0.000  0.000  0.000  0.000  0.000  0.000  0.000  0.000  0.000  0.000  0.000  0.943
```

In LAK, on a 13×13×9 mesh, the Fermi level is at 11.8581 eV. The settings and the last cycles are below, and then, as a sample of VASP's projections, those of the highest filled band at the first k-point. The atoms are 1 Nb, 1 Pt, in that order.

```
ENCUT = 500
ISMEAR = 0
SIGMA = 0.1
METAGGA = LAK
LORBIT = 1
RWIGS = 1.45 1.36

       N       E                     dE             d eps       ncg     rms          rms(c)
DAV:   9     0.664471775557E+02   -0.51932E-05   -0.73011E-06  7600   0.243E-02    0.347E-02
DAV:  10     0.664471775163E+02   -0.39408E-07   -0.75763E-07  5019   0.943E-03
   1 F= 0.66447178E+02 E0= 0.66448860E+02  d E =-.336514E-02

band    15 # energy   10.14497990 # occ.  2.00000000
ion      s     py     pz     px    dxy    dyz    dz2    dxz  x2-y2  fy3x2   fxyz   fyz2    fz3   fxz2   fzx2    fx3    tot
    1  0.000  0.000  0.000  0.000  0.015  0.000  0.000  0.000  0.000  0.000  0.000  0.000  0.000  0.000  0.000  0.000  0.015
    2  0.000  0.000  0.000  0.000  0.929  0.000  0.000  0.000  0.000  0.000  0.000  0.000  0.000  0.000  0.000  0.000  0.929
tot    0.000  0.000  0.000  0.000  0.944  0.000  0.000  0.000  0.000  0.000  0.000  0.000  0.000  0.000  0.000  0.000  0.944
```

The filled states of r²SCAN, per eV and atom, summed from VASP's projections with a Gaussian of standard deviation 0.15 eV, and the two spectra in barns per eV and atom, are below. Rows with next to no filled states are left out.

| Binding energy (eV) | Nb s | Nb p | Nb d | Nb f | Pt s | Pt p | Pt d | Pt f | At 1.5 keV | At 6 keV |
| --- | --- | --- | --- | --- | --- | --- | --- | --- | --- | --- |
| -0.4 | 0.000 | 0.000 | 0.001 | 0.000 | 0.000 | 0.000 | 0.001 | 0.000 | 31.9 | 0.954 |
| -0.2 | 0.000 | 0.002 | 0.014 | 0.000 | 0.000 | 0.002 | 0.015 | 0.000 | 115 | 3.3 |
| 0.0 | 0.001 | 0.009 | 0.091 | 0.002 | 0.001 | 0.010 | 0.051 | 0.001 | 286 | 7.81 |
| 0.2 | 0.004 | 0.019 | 0.299 | 0.006 | 0.002 | 0.026 | 0.098 | 0.002 | 499 | 13.3 |
| 0.4 | 0.007 | 0.024 | 0.400 | 0.007 | 0.003 | 0.035 | 0.129 | 0.003 | 648 | 17.5 |
| 0.6 | 0.006 | 0.028 | 0.323 | 0.006 | 0.003 | 0.042 | 0.125 | 0.003 | 698 | 19.5 |
| 0.8 | 0.007 | 0.026 | 0.307 | 0.006 | 0.004 | 0.051 | 0.136 | 0.003 | 724 | 20.7 |
| 1.0 | 0.012 | 0.026 | 0.367 | 0.006 | 0.004 | 0.050 | 0.125 | 0.003 | 794 | 22.6 |
| 1.2 | 0.019 | 0.033 | 0.468 | 0.007 | 0.006 | 0.063 | 0.153 | 0.004 | 923 | 26.5 |
| 1.4 | 0.021 | 0.034 | 0.486 | 0.006 | 0.008 | 0.069 | 0.212 | 0.005 | 1060 | 31.1 |
| 1.6 | 0.021 | 0.025 | 0.464 | 0.006 | 0.007 | 0.054 | 0.275 | 0.004 | 1150 | 34.7 |
| 1.8 | 0.022 | 0.021 | 0.354 | 0.005 | 0.006 | 0.044 | 0.307 | 0.004 | 1170 | 36.7 |
| 2.0 | 0.022 | 0.022 | 0.275 | 0.004 | 0.008 | 0.048 | 0.309 | 0.003 | 1160 | 38.1 |
| 2.2 | 0.017 | 0.022 | 0.213 | 0.004 | 0.013 | 0.054 | 0.340 | 0.003 | 1180 | 40.2 |
| 2.4 | 0.017 | 0.018 | 0.159 | 0.004 | 0.015 | 0.049 | 0.374 | 0.003 | 1250 | 43.8 |
| 2.6 | 0.013 | 0.012 | 0.106 | 0.005 | 0.011 | 0.032 | 0.449 | 0.002 | 1450 | 51.4 |
| 2.8 | 0.008 | 0.010 | 0.086 | 0.005 | 0.012 | 0.022 | 0.624 | 0.003 | 1850 | 65.5 |
| 3.0 | 0.007 | 0.013 | 0.102 | 0.006 | 0.017 | 0.024 | 0.916 | 0.004 | 2310 | 81.7 |
| 3.2 | 0.007 | 0.016 | 0.142 | 0.007 | 0.018 | 0.027 | 1.068 | 0.004 | 2480 | 87.4 |
| 3.4 | 0.004 | 0.015 | 0.120 | 0.005 | 0.013 | 0.024 | 0.772 | 0.003 | 2260 | 79.6 |
| 3.6 | 0.005 | 0.020 | 0.074 | 0.005 | 0.012 | 0.021 | 0.655 | 0.003 | 2030 | 72 |
| 3.8 | 0.006 | 0.026 | 0.071 | 0.006 | 0.018 | 0.024 | 0.731 | 0.003 | 2040 | 72.8 |
| 4.0 | 0.006 | 0.028 | 0.085 | 0.007 | 0.026 | 0.029 | 0.798 | 0.003 | 2180 | 77.8 |
| 4.2 | 0.005 | 0.027 | 0.102 | 0.008 | 0.026 | 0.025 | 0.848 | 0.003 | 2290 | 81.5 |
| 4.4 | 0.005 | 0.026 | 0.112 | 0.007 | 0.019 | 0.020 | 0.855 | 0.003 | 2330 | 82.4 |
| 4.6 | 0.007 | 0.031 | 0.113 | 0.007 | 0.017 | 0.023 | 0.834 | 0.002 | 2320 | 81.8 |
| 4.8 | 0.012 | 0.032 | 0.118 | 0.007 | 0.019 | 0.025 | 0.817 | 0.002 | 2290 | 80.9 |
| 5.0 | 0.026 | 0.031 | 0.113 | 0.006 | 0.014 | 0.024 | 0.788 | 0.002 | 2300 | 81.3 |
| 5.2 | 0.038 | 0.031 | 0.134 | 0.006 | 0.018 | 0.023 | 0.827 | 0.002 | 2380 | 84.3 |
| 5.4 | 0.043 | 0.032 | 0.176 | 0.006 | 0.038 | 0.022 | 0.887 | 0.002 | 2480 | 88.2 |
| 5.6 | 0.050 | 0.026 | 0.191 | 0.006 | 0.055 | 0.023 | 0.881 | 0.002 | 2500 | 89.2 |
| 5.8 | 0.054 | 0.022 | 0.183 | 0.005 | 0.053 | 0.020 | 0.867 | 0.002 | 2360 | 84.5 |
| 6.0 | 0.047 | 0.018 | 0.144 | 0.004 | 0.056 | 0.016 | 0.712 | 0.001 | 2030 | 73.1 |
| 6.2 | 0.037 | 0.014 | 0.118 | 0.002 | 0.070 | 0.013 | 0.528 | 0.001 | 1560 | 57.3 |
| 6.4 | 0.026 | 0.012 | 0.086 | 0.001 | 0.085 | 0.012 | 0.324 | 0.001 | 1080 | 40.9 |
| 6.6 | 0.018 | 0.010 | 0.044 | 0.001 | 0.073 | 0.009 | 0.166 | 0.000 | 706 | 27.8 |
| 6.8 | 0.013 | 0.009 | 0.038 | 0.001 | 0.079 | 0.006 | 0.117 | 0.000 | 495 | 20.6 |
| 7.0 | 0.015 | 0.011 | 0.040 | 0.001 | 0.102 | 0.006 | 0.102 | 0.000 | 383 | 16.8 |
| 7.2 | 0.014 | 0.010 | 0.021 | 0.000 | 0.081 | 0.005 | 0.057 | 0.000 | 275 | 12.8 |
| 7.4 | 0.011 | 0.007 | 0.007 | 0.000 | 0.052 | 0.004 | 0.022 | 0.000 | 177 | 8.89 |
| 7.6 | 0.012 | 0.006 | 0.004 | 0.000 | 0.050 | 0.003 | 0.014 | 0.000 | 119 | 6.49 |
| 7.8 | 0.013 | 0.005 | 0.002 | 0.000 | 0.043 | 0.003 | 0.010 | 0.000 | 89.3 | 5.18 |
| 8.0 | 0.011 | 0.003 | 0.002 | 0.000 | 0.036 | 0.002 | 0.006 | 0.000 | 68 | 4.1 |
| 8.2 | 0.008 | 0.002 | 0.001 | 0.000 | 0.024 | 0.001 | 0.003 | 0.000 | 51.7 | 3.22 |
| 8.4 | 0.010 | 0.001 | 0.001 | 0.000 | 0.025 | 0.001 | 0.002 | 0.000 | 42.2 | 2.71 |
| 8.6 | 0.009 | 0.001 | 0.001 | 0.000 | 0.023 | 0.001 | 0.002 | 0.000 | 34.9 | 2.29 |
| 8.8 | 0.006 | 0.001 | 0.000 | 0.000 | 0.015 | 0.000 | 0.001 | 0.000 | 26.4 | 1.76 |
| 9.0 | 0.005 | 0.000 | 0.000 | 0.000 | 0.013 | 0.000 | 0.001 | 0.000 | 18.7 | 1.26 |
| 9.2 | 0.003 | 0.000 | 0.000 | 0.000 | 0.008 | 0.000 | 0.000 | 0.000 | 11.5 | 0.786 |
| 9.4 | 0.001 | 0.000 | 0.000 | 0.000 | 0.002 | 0.000 | 0.000 | 0.000 | 5.29 | 0.363 |
| 31.0 | 0.000 | 0.002 | 0.000 | 0.000 | 0.000 | 0.000 | 0.000 | 0.000 | 165 | 5.67 |
| 31.2 | 0.000 | 0.072 | 0.000 | 0.000 | 0.000 | 0.000 | 0.000 | 0.000 | 713 | 24.5 |
| 31.4 | 0.000 | 0.646 | 0.000 | 0.000 | 0.000 | 0.000 | 0.000 | 0.000 | 1830 | 62.7 |
| 31.6 | 0.000 | 1.449 | 0.001 | 0.001 | 0.000 | 0.000 | 0.000 | 0.000 | 3040 | 104 |
| 31.8 | 0.001 | 1.388 | 0.001 | 0.000 | 0.000 | 0.000 | 0.000 | 0.000 | 4050 | 139 |
| 32.0 | 0.001 | 1.834 | 0.002 | 0.000 | 0.000 | 0.001 | 0.001 | 0.000 | 5390 | 185 |
| 32.2 | 0.001 | 3.241 | 0.002 | 0.000 | 0.001 | 0.002 | 0.002 | 0.001 | 6650 | 228 |
| 32.4 | 0.001 | 2.831 | 0.002 | 0.001 | 0.001 | 0.002 | 0.002 | 0.000 | 6380 | 219 |
| 32.6 | 0.000 | 1.781 | 0.001 | 0.001 | 0.001 | 0.001 | 0.001 | 0.000 | 4630 | 159 |
| 32.8 | 0.000 | 0.891 | 0.000 | 0.001 | 0.000 | 0.001 | 0.000 | 0.000 | 2570 | 88.1 |
| 33.0 | 0.000 | 0.153 | 0.000 | 0.000 | 0.000 | 0.000 | 0.000 | 0.000 | 1020 | 35.1 |
| 33.2 | 0.000 | 0.006 | 0.000 | 0.000 | 0.000 | 0.000 | 0.000 | 0.000 | 263 | 9.04 |

The peaks at 1.5 keV are below. A peak's place in LAK is the energy that has the same share of the electrons above it.

| Phase | Binding energy (eV) | In LAK (eV) | Height (b/eV per atom) | Made of |
| --- | --- | --- | --- | --- |
| NbPt | 3.2 ± 0.1 | 3.3 | 2480 | Pt d 93% |
| NbPt | 5.5 ± 0.1 | 5.6 | 2510 | Pt d 88% |
| NbPt | 32.3 ± 0.4 | 32.7 | 6750 | Nb p 100% |

## Sr3Pt2, a competing phase

In r²SCAN, on a 5×5×5 mesh, the Fermi level is at 5.1005 eV. The settings and the last cycles are below, and then, as a sample of VASP's projections, those of the highest filled band at the first k-point. The atoms are 9 Sr, 6 Pt, in that order.

```
ENCUT = 500
ISMEAR = 0
SIGMA = 0.1
METAGGA = R2SCAN
LORBIT = 1
RWIGS = 1.45 1.36

       N       E                     dE             d eps       ncg     rms          rms(c)
DAV:   7    -0.499017633041E+03   -0.37616E-04   -0.20630E-05  3444   0.205E-02    0.998E-02
DAV:   8    -0.499017643356E+03   -0.10315E-04   -0.54355E-06  3220   0.958E-03
   1 F= -.49901764E+03 E0= -.49900140E+03  d E =-.324899E-01

band    98 # energy    4.75617921 # occ.  1.99999888
ion      s     py     pz     px    dxy    dyz    dz2    dxz  x2-y2  fy3x2   fxyz   fyz2    fz3   fxz2   fzx2    fx3    tot
    1  0.000  0.000  0.000  0.000  0.000  0.000  0.006  0.000  0.000  0.000  0.000  0.000  0.000  0.000  0.000  0.000  0.007
    2  0.002  0.000  0.003  0.000  0.000  0.000  0.003  0.000  0.000  0.000  0.000  0.000  0.000  0.000  0.000  0.000  0.008
    3  0.002  0.000  0.003  0.000  0.000  0.000  0.003  0.000  0.000  0.000  0.000  0.000  0.000  0.000  0.000  0.000  0.008
    4  0.003  0.004  0.001  0.001  0.000  0.004  0.000  0.002  0.000  0.000  0.000  0.000  0.000  0.000  0.000  0.000  0.017
    5  0.003  0.004  0.001  0.002  0.000  0.006  0.000  0.001  0.000  0.000  0.000  0.000  0.000  0.000  0.000  0.000  0.017
    6  0.003  0.000  0.001  0.005  0.000  0.000  0.000  0.007  0.000  0.000  0.000  0.000  0.000  0.000  0.000  0.000  0.017
    7  0.003  0.004  0.001  0.001  0.000  0.004  0.000  0.002  0.000  0.000  0.000  0.000  0.000  0.000  0.000  0.000  0.017
    8  0.003  0.004  0.001  0.002  0.000  0.006  0.000  0.001  0.000  0.000  0.000  0.000  0.000  0.000  0.000  0.000  0.017
    9  0.003  0.000  0.001  0.005  0.000  0.000  0.000  0.007  0.000  0.000  0.000  0.000  0.000  0.000  0.000  0.000  0.017
   10  0.005  0.002  0.005  0.000  0.007  0.003  0.001  0.006  0.006  0.000  0.000  0.000  0.000  0.000  0.000  0.000  0.034
   11  0.005  0.000  0.005  0.002  0.001  0.002  0.001  0.007  0.012  0.000  0.000  0.000  0.000  0.000  0.000  0.000  0.034
   12  0.005  0.002  0.005  0.001  0.012  0.009  0.001  0.000  0.001  0.000  0.000  0.000  0.000  0.000  0.000  0.000  0.034
   13  0.005  0.002  0.005  0.000  0.007  0.003  0.001  0.006  0.006  0.000  0.000  0.000  0.000  0.000  0.000  0.000  0.034
   14  0.005  0.000  0.005  0.002  0.001  0.002  0.001  0.007  0.012  0.000  0.000  0.000  0.000  0.000  0.000  0.000  0.034
   15  0.005  0.002  0.005  0.001  0.012  0.009  0.001  0.000  0.001  0.000  0.000  0.000  0.000  0.000  0.000  0.000  0.034
tot    0.052  0.024  0.043  0.024  0.039  0.046  0.016  0.046  0.039  0.000  0.000  0.000  0.000  0.000  0.000  0.001  0.329
```

In LAK, on a 5×5×5 mesh, the Fermi level is at 5.4089 eV. The settings and the last cycles are below, and then, as a sample of VASP's projections, those of the highest filled band at the first k-point. The atoms are 9 Sr, 6 Pt, in that order.

```
ENCUT = 500
ISMEAR = 0
SIGMA = 0.1
METAGGA = LAK
LORBIT = 1
RWIGS = 1.45 1.36

       N       E                     dE             d eps       ncg     rms          rms(c)
DAV:  17     0.445233983634E+03    0.21938E-04   -0.14762E-04  5171   0.743E-02    0.152E-01
DAV:  18     0.445233983907E+03    0.27342E-06   -0.37926E-05  4098   0.267E-02
   1 F= 0.44523398E+03 E0= 0.44525067E+03  d E =-.333729E-01

band    98 # energy    4.98169862 # occ.  2.00000000
ion      s     py     pz     px    dxy    dyz    dz2    dxz  x2-y2  fy3x2   fxyz   fyz2    fz3   fxz2   fzx2    fx3    tot
    1  0.000  0.000  0.000  0.000  0.000  0.000  0.006  0.000  0.000  0.000  0.000  0.000  0.000  0.000  0.000  0.000  0.006
    2  0.002  0.000  0.003  0.000  0.000  0.000  0.002  0.000  0.000  0.000  0.000  0.000  0.000  0.000  0.000  0.000  0.007
    3  0.002  0.000  0.003  0.000  0.000  0.000  0.002  0.000  0.000  0.000  0.000  0.000  0.000  0.000  0.000  0.000  0.007
    4  0.003  0.005  0.001  0.001  0.000  0.004  0.000  0.002  0.000  0.000  0.000  0.000  0.000  0.000  0.000  0.000  0.016
    5  0.003  0.004  0.001  0.002  0.000  0.005  0.000  0.001  0.000  0.000  0.000  0.000  0.000  0.000  0.000  0.000  0.016
    6  0.003  0.000  0.001  0.006  0.000  0.000  0.000  0.006  0.000  0.000  0.000  0.000  0.000  0.000  0.000  0.000  0.016
    7  0.003  0.005  0.001  0.001  0.000  0.004  0.000  0.002  0.000  0.000  0.000  0.000  0.000  0.000  0.000  0.000  0.016
    8  0.003  0.004  0.001  0.002  0.000  0.005  0.000  0.001  0.000  0.000  0.000  0.000  0.000  0.000  0.000  0.000  0.016
    9  0.003  0.000  0.001  0.006  0.000  0.000  0.000  0.006  0.000  0.000  0.000  0.000  0.000  0.000  0.000  0.000  0.016
   10  0.005  0.002  0.004  0.000  0.008  0.002  0.001  0.006  0.006  0.000  0.000  0.000  0.000  0.000  0.000  0.000  0.034
   11  0.005  0.000  0.004  0.002  0.001  0.002  0.001  0.006  0.013  0.000  0.000  0.000  0.000  0.000  0.000  0.000  0.034
   12  0.005  0.001  0.004  0.001  0.013  0.008  0.001  0.000  0.001  0.000  0.000  0.000  0.000  0.000  0.000  0.000  0.034
   13  0.005  0.002  0.004  0.000  0.008  0.002  0.001  0.006  0.006  0.000  0.000  0.000  0.000  0.000  0.000  0.000  0.034
   14  0.005  0.000  0.004  0.002  0.001  0.002  0.001  0.006  0.013  0.000  0.000  0.000  0.000  0.000  0.000  0.000  0.034
   15  0.005  0.001  0.004  0.001  0.013  0.008  0.001  0.000  0.001  0.000  0.000  0.000  0.000  0.000  0.000  0.000  0.034
tot    0.052  0.024  0.036  0.024  0.043  0.043  0.016  0.043  0.043  0.000  0.000  0.000  0.000  0.000  0.000  0.001  0.323
```

The filled states of r²SCAN, per eV and atom, summed from VASP's projections with a Gaussian of standard deviation 0.15 eV, and the two spectra in barns per eV and atom, are below. Rows with next to no filled states are left out.

| Binding energy (eV) | Sr s | Sr p | Sr d | Pt s | Pt p | Pt d | At 1.5 keV | At 6 keV |
| --- | --- | --- | --- | --- | --- | --- | --- | --- |
| -0.4 | 0.000 | 0.000 | 0.000 | 0.000 | 0.000 | 0.000 | 13.3 | 0.566 |
| -0.2 | 0.002 | 0.001 | 0.005 | 0.001 | 0.003 | 0.005 | 45.7 | 1.94 |
| 0.0 | 0.007 | 0.005 | 0.019 | 0.005 | 0.013 | 0.020 | 103 | 4.34 |
| 0.2 | 0.013 | 0.010 | 0.032 | 0.009 | 0.022 | 0.038 | 163 | 6.87 |
| 0.4 | 0.015 | 0.011 | 0.032 | 0.011 | 0.024 | 0.048 | 200 | 8.41 |
| 0.6 | 0.015 | 0.011 | 0.027 | 0.011 | 0.021 | 0.050 | 208 | 8.72 |
| 0.8 | 0.015 | 0.010 | 0.023 | 0.011 | 0.019 | 0.053 | 193 | 8.02 |
| 1.0 | 0.009 | 0.006 | 0.013 | 0.006 | 0.011 | 0.033 | 193 | 7.76 |
| 1.2 | 0.002 | 0.002 | 0.005 | 0.007 | 0.004 | 0.042 | 326 | 12.5 |
| 1.4 | 0.003 | 0.008 | 0.017 | 0.032 | 0.010 | 0.223 | 661 | 24.9 |
| 1.6 | 0.008 | 0.012 | 0.025 | 0.045 | 0.017 | 0.420 | 1110 | 40.9 |
| 1.8 | 0.007 | 0.008 | 0.017 | 0.021 | 0.011 | 0.452 | 1750 | 63.7 |
| 2.0 | 0.005 | 0.010 | 0.020 | 0.008 | 0.006 | 1.085 | 2770 | 99.3 |
| 2.2 | 0.007 | 0.014 | 0.030 | 0.012 | 0.006 | 1.652 | 3750 | 134 |
| 2.4 | 0.005 | 0.016 | 0.031 | 0.027 | 0.004 | 1.555 | 4430 | 159 |
| 2.6 | 0.006 | 0.026 | 0.055 | 0.053 | 0.004 | 2.079 | 4920 | 177 |
| 2.8 | 0.010 | 0.028 | 0.068 | 0.066 | 0.004 | 2.000 | 4990 | 180 |
| 3.0 | 0.014 | 0.030 | 0.066 | 0.074 | 0.005 | 1.667 | 4680 | 169 |
| 3.2 | 0.022 | 0.031 | 0.072 | 0.077 | 0.007 | 1.751 | 4120 | 150 |
| 3.4 | 0.027 | 0.022 | 0.060 | 0.095 | 0.008 | 1.261 | 3050 | 112 |
| 3.6 | 0.015 | 0.011 | 0.027 | 0.070 | 0.004 | 0.419 | 1640 | 61.1 |
| 3.8 | 0.004 | 0.003 | 0.005 | 0.021 | 0.001 | 0.057 | 639 | 24.6 |
| 4.0 | 0.001 | 0.004 | 0.004 | 0.031 | 0.001 | 0.030 | 291 | 12.6 |
| 4.2 | 0.004 | 0.014 | 0.013 | 0.108 | 0.004 | 0.088 | 289 | 13.7 |
| 4.4 | 0.008 | 0.015 | 0.012 | 0.122 | 0.005 | 0.078 | 291 | 14.3 |
| 4.6 | 0.009 | 0.009 | 0.005 | 0.079 | 0.003 | 0.031 | 213 | 11 |
| 4.8 | 0.008 | 0.006 | 0.002 | 0.053 | 0.002 | 0.012 | 132 | 7.29 |
| 5.0 | 0.009 | 0.004 | 0.001 | 0.046 | 0.001 | 0.006 | 84.4 | 5.02 |
| 5.2 | 0.008 | 0.003 | 0.001 | 0.035 | 0.001 | 0.003 | 56.6 | 3.53 |
| 5.4 | 0.005 | 0.001 | 0.000 | 0.020 | 0.000 | 0.001 | 34.8 | 2.25 |
| 5.6 | 0.003 | 0.000 | 0.000 | 0.010 | 0.000 | 0.001 | 17.9 | 1.19 |
| 17.4 | 0.000 | 0.003 | 0.000 | 0.000 | 0.000 | 0.000 | 278 | 8.52 |
| 17.6 | 0.000 | 0.151 | 0.000 | 0.000 | 0.000 | 0.000 | 1310 | 40 |
| 17.8 | 0.000 | 1.598 | 0.000 | 0.000 | 0.000 | 0.001 | 3690 | 113 |
| 18.0 | 0.000 | 4.478 | 0.000 | 0.001 | 0.001 | 0.003 | 6560 | 201 |
| 18.2 | 0.000 | 5.710 | 0.000 | 0.003 | 0.002 | 0.003 | 7570 | 232 |
| 18.4 | 0.000 | 3.569 | 0.000 | 0.003 | 0.002 | 0.001 | 5690 | 175 |
| 18.6 | 0.000 | 0.792 | 0.000 | 0.001 | 0.000 | 0.000 | 2720 | 83.4 |
| 18.8 | 0.000 | 0.046 | 0.000 | 0.000 | 0.000 | 0.000 | 796 | 24.4 |
| 19.0 | 0.000 | 0.001 | 0.000 | 0.000 | 0.000 | 0.000 | 139 | 4.26 |

The peaks at 1.5 keV are below. A peak's place in LAK is the energy that has the same share of the electrons above it.

| Phase | Binding energy (eV) | In LAK (eV) | Height (b/eV per atom) | Made of |
| --- | --- | --- | --- | --- |
| Sr3Pt2 | 2.7 ± 0.1 | 2.8 | 5020 | Pt d 97% |
| Sr3Pt2 | 18.2 ± 0.4 | 18.6 | 7570 | Sr p 100% |

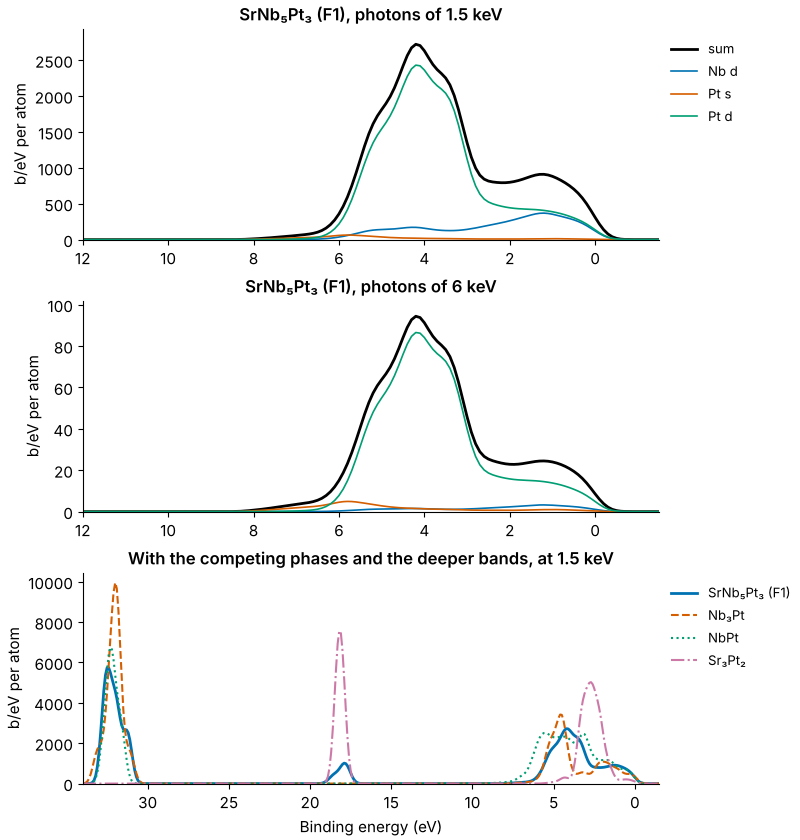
The valence photoemission of SrNb5Pt3 (F1) in r²SCAN without spin–orbit coupling, by orbital at two photon energies, and beside its competing phases. Each crystal's energies are counted from its own valence top, or Fermi level if it has no gap, and lines are drawn 0.6 eV wide. The first two panels are scaled to the upper band, so a deeper peak may run off them.

## Wall times

Each is the whole time from the start to the converged result. Like runs can differ several times over from one machine to another.

```
VASP, r²SCAN, valence states, SrNb5Pt3 (F1-1), 36 atoms, 500 eV, 6×6×3 k-points: 91.8 min on 16 virtual CPU cores (AMD EPYC)
VASP, LAK, valence states, SrNb5Pt3 (F1-1), 36 atoms, 500 eV, 6×6×3 k-points: 103.8 min on 16 virtual CPU cores (AMD EPYC)
VASP, r²SCAN, valence states, Nb3Pt, 8 atoms, 500 eV, 7×7×7 k-points: 0.62 min on 16 virtual CPU cores (AMD EPYC)
VASP, LAK, valence states, Nb3Pt, 8 atoms, 500 eV, 7×7×7 k-points: 0.98 min on 16 virtual CPU cores (AMD EPYC)
VASP, r²SCAN, valence states, NbPt, 2 atoms, 500 eV, 13×13×9 k-points: 0.28 min on 16 virtual CPU cores (AMD EPYC)
VASP, LAK, valence states, NbPt, 2 atoms, 500 eV, 13×13×9 k-points: 0.75 min on 16 virtual CPU cores (AMD EPYC)
VASP, r²SCAN, valence states, Sr3Pt2, 15 atoms, 500 eV, 5×5×5 k-points: 3.9 min on 16 virtual CPU cores (AMD EPYC)
VASP, LAK, valence states, Sr3Pt2, 15 atoms, 500 eV, 5×5×5 k-points: 3.3 min on 16 virtual CPU cores (AMD EPYC)
```
